# Compression and biaxial strain: Sr5Ge2Cl2, polymorph S1

The nominal charges in Sr5Ge2Cl2 are Sr +2, Ge -4 and Cl -1.

## Compression and biaxial strain of Sr5Ge2Cl2, polymorph S1

The elastic constants hold for small strains. These calculations go further, to see how the crystal stiffens under pressure, which of its bonds give way, and what it would cost to hold it to a substrate. They also follow its gap.

The values are for this polymorph's structure S3.

### The set-up

The settings and the unstrained structure are those of the elastic constants: VASP with plane waves up to 600 eV and r²SCAN+rVV10, in a cell of 36 atoms with a 3×2×2 k-mesh. There is no spin polarisation or spin–orbit coupling. Normal stresses first have the finite basis's offset taken off, which the strained cells put at 0.061 GPa, with tension positive, times the unstrained volume over the cell's own. The unstrained cell keeps a stress of -0.010 -0.009 -0.007 0.000 -0.001 0.000 GPa, with tension positive and in the order xx, yy, zz, yz, xz, xy. All pressures, stresses and energies here are counted from the unstrained cell's. A gap is the least over the k-mesh and the two k-points at which an earlier k-mesh had its band edges, so an edge that moved elsewhere, or to another k-point that was equivalent before the strain, would be missed. The k-points are in the calculated cell's reciprocal vectors. A relaxation starts from a guess in the open learned potential PET-OMat, as far as that stays near the start, and DFT takes it to forces under 10 meV/Å, or 20 after eight points. One that doesn't get there may end by repeating its best geometry. For each point the listings have VASP's last cycle, its energy in eV and its stress, and then the largest force. The stress is in kbar, in the order xx, yy, zz, xy, yz, zx, and is positive in compression, so a tenth of the mean of the first three is a pressure in GPa. The unstrained cell's last point was:

```
DAV:  14    -0.594856343571E+03    0.30348E-07   -0.29968E-09  1858   0.131E-03
   1 F= -.59485634E+03 E0= -.59485634E+03  d E =-.583707E-15
  in kB      -0.51159    -0.51647    -0.53563     0.00000    -0.00000     0.00891
```

The levels, in eV, are:

```
on the mesh  k = 0.0000 0.0000 0.0000  highest filled 4.2523  lowest empty 4.6509
at an edge   k = 0.0000 0.0000 0.0000  highest filled 4.2523  lowest empty 4.6508
```

The gap is 4.6508 − 4.2523 = 0.3985 eV.

### Under pressure

At each pressure the cell and the atoms relax to the least enthalpy, E + PV. The cell keeps its atoms and whatever symmetry it has, so a transition that needs a larger or less symmetric one would not show. Space groups are those found within 0.01 Å.

At a target of 0.50 GPa the points were:

```
point 1
DAV:  11    -0.594820233278E+03    0.12425E-06   -0.11447E-06  2214   0.963E-03
   1 F= -.59482023E+03 E0= -.59482023E+03  d E =-.413947E-18
  in kB       5.29949     4.57685     4.11221     0.00000     0.00000     0.01431
  largest force 14.4 meV/Å
point 2
DAV:  11    -0.594830938865E+03   -0.73567E-07   -0.12825E-06  2232   0.108E-02
   1 F= -.59483094E+03 E0= -.59483094E+03  d E =-.662240E-17
  in kB       4.31656     4.45056     4.72004     0.00000     0.00000     0.00366
  largest force 11.3 meV/Å
point 3
DAV:   8    -0.594830243721E+03   -0.84717E-06   -0.63029E-07  2344   0.106E-02
   1 F= -.59483024E+03 E0= -.59483024E+03  d E =-.576521E-16
  in kB       4.79114     4.75749     4.63087     0.00000     0.00000     0.01403
  largest force 3.7 meV/Å
point 4
DAV:  10    -0.594832742252E+03    0.17509E-05   -0.88110E-07  1992   0.109E-02
   1 F= -.59483274E+03 E0= -.59483274E+03  d E =-.593366E-16
  in kB       4.18714     4.22026     4.28827     0.00000     0.00000     0.00735
  largest force 2.2 meV/Å
point 5
DAV:   8    -0.594831441662E+03    0.14203E-06   -0.10891E-06  1984   0.959E-03
   1 F= -.59483144E+03 E0= -.59483144E+03  d E =-.596080E-16
  in kB       4.47239     4.49002     4.52360     0.00000     0.00000     0.00689
  largest force 1.1 meV/Å
```

The last point's cell, positions and forces are:

```
  volume of cell :     1098.38
      direct lattice vectors                 reciprocal lattice vectors
     7.512912707 -0.000000000  0.006439972     0.133104065  0.000000000  0.000120947
     0.000000000  9.051849659 -0.000000000     0.000000000  0.110474659  0.000000000
    -0.014676107  0.000000000 16.151332430    -0.000053072  0.000000000  0.061914348

 POSITION                                       TOTAL-FORCE (eV/Angst)
 -----------------------------------------------------------------------------------
      2.17966      2.97298      3.30283        -0.000271      0.000103      0.000121
      2.17081      7.49887     12.85224        -0.000095      0.000130     -0.000085
      5.31857      6.07887     12.85494         0.000271     -0.000103     -0.000121
      5.32742      1.55298      3.30553         0.000095     -0.000130      0.000085
      5.32008      2.97295     11.38120         0.000095      0.000130      0.000085
      5.32591      7.49891      4.77928         0.000271      0.000103     -0.000121
      2.17815      6.07890      4.77657        -0.000095     -0.000130     -0.000085
      2.17232      1.55294     11.37850        -0.000271     -0.000103      0.000121
      1.74481      4.03215     15.08142         0.000812     -0.000003      0.000011
      1.75765      8.55807      1.07289         0.001055     -0.000099     -0.000051
      1.75032      5.01970      9.14856         0.001055      0.000099     -0.000051
      1.75215      0.49377      7.00575         0.000812      0.000003      0.000011
      5.74792      4.03215      7.00921        -0.001055     -0.000099      0.000051
      5.74609      8.55808      9.15202        -0.000812     -0.000003     -0.000011
      5.75343      5.01970      1.07635        -0.000812      0.000003     -0.000011
      5.74058      0.49378     15.08488        -0.001055      0.000099      0.000051
      5.99203      1.02432      6.20148         0.000442     -0.000084     -0.000070
      5.98847      5.55026      9.96019         0.000513     -0.000093      0.000022
      1.50621      8.02752      9.95629        -0.000442      0.000084      0.000070
      1.50977      3.50159      6.19758        -0.000513      0.000093     -0.000022
      7.49928      6.78898     14.94330         0.000078     -0.000105     -0.000104
      3.75587      2.26303      0.70876         0.000002     -0.000086     -0.000385
     -0.00105      2.26287      1.21447        -0.000078      0.000105      0.000104
      3.74237      6.78882     15.44901        -0.000002      0.000086      0.000385
      2.57997      4.52592     12.11574         0.000103      0.000012      0.000025
      2.58731      0.00001      4.04007         0.000103     -0.000012      0.000025
      1.50243      1.02433     14.27325        -0.000513     -0.000093     -0.000022
      1.51355      5.55025      1.88063        -0.000442     -0.000084      0.000070
      5.99581      8.02752      1.88452         0.000513      0.000093      0.000022
      5.98469      3.50160     14.27715         0.000442      0.000084     -0.000070
      3.74971      6.78895      7.37334        -0.000002     -0.000086      0.000385
     -0.00838      2.26306      9.29014        -0.000078     -0.000105      0.000104
      3.74853      2.26290      8.78443         0.000002      0.000086     -0.000385
      7.50662      6.78879      6.86764         0.000078      0.000105     -0.000104
      4.91827      4.52593      4.04204        -0.000103     -0.000012     -0.000025
      4.91093      9.05184     12.11770        -0.000103      0.000012     -0.000025
 -----------------------------------------------------------------------------------
    total drift:                               -0.000449      0.001723      0.000030
```

The levels, in eV, are:

```
on the mesh  k = 0.0000 0.0000 0.0000  highest filled 4.3403  lowest empty 4.7803
at an edge   k = 0.0000 0.0000 0.0000  highest filled 4.3402  lowest empty 4.7804
```

The gap is 4.7803 − 4.3403 = 0.4400 eV.

At a target of 1.00 GPa the points were:

```
point 1
DAV:  10    -0.594731567868E+03   -0.10226E-06   -0.28206E-06  2480   0.123E-02
   1 F= -.59473157E+03 E0= -.59473157E+03  d E =-.112330E-26
  in kB      10.73552     9.75236     9.17634     0.00000     0.00000     0.01644
  largest force 10.8 meV/Å
point 2
DAV:  10    -0.594758580812E+03   -0.77927E-06   -0.97231E-06  3424   0.206E-02
   1 F= -.59475858E+03 E0= -.59475858E+03  d E =-.116877E-22
  in kB       9.46128     9.51353     9.69216     0.00000     0.00000     0.00272
  largest force 12.6 meV/Å
point 3
DAV:   7    -0.594758661087E+03   -0.98426E-06   -0.17156E-05  4080   0.258E-02
   1 F= -.59475866E+03 E0= -.59475866E+03  d E =-.579066E-22
  in kB       9.51552     9.47548     9.40018     0.00000     0.00000     0.01416
  largest force 3.1 meV/Å
```

The last point's cell, positions and forces are:

```
  volume of cell :     1082.84
      direct lattice vectors                 reciprocal lattice vectors
     7.445811812  0.000000000  0.006156991     0.134303586  0.000000000  0.000125988
    -0.000000000  9.021121627  0.000000000    -0.000000000  0.110850961  0.000000000
    -0.015122802 -0.000000000 16.120959001    -0.000051294 -0.000000000  0.062031001

 POSITION                                       TOTAL-FORCE (eV/Angst)
 -----------------------------------------------------------------------------------
      2.15222      2.95978      3.30204         0.000266     -0.000228      0.000382
      2.14252      7.47038     12.82246         0.000688     -0.000318     -0.000404
      5.27847      6.06135     12.82508        -0.000266      0.000228     -0.000382
      5.28817      1.55074      3.30466        -0.000688      0.000318      0.000404
      5.28061      2.95982     11.36514        -0.000688     -0.000318      0.000404
      5.28603      7.47034      4.76460        -0.000266     -0.000228     -0.000382
      2.15008      6.06130      4.76198         0.000688      0.000318     -0.000404
      2.14465      1.55078     11.36252         0.000266      0.000228      0.000382
      1.73622      4.01979     15.05174        -0.001221      0.000288     -0.000543
      1.74961      8.53033      1.07202        -0.001613      0.000460      0.000915
      1.74205      5.00136      9.13250        -0.001613     -0.000460      0.000915
      1.74378      0.49077      6.99126        -0.001221     -0.000288     -0.000543
      5.68864      4.01977      6.99461         0.001613      0.000460     -0.000915
      5.68691      8.53036      9.13586         0.001221      0.000288      0.000543
      5.69447      5.00133      1.07538         0.001221     -0.000288      0.000543
      5.68107      0.49080     15.05509         0.001613     -0.000460     -0.000915
      5.92665      1.01986      6.19195        -0.000003      0.000395      0.000652
      5.92327      5.53053      9.93905        -0.000230      0.000368     -0.000734
      1.50404      8.00126      9.93516         0.000003     -0.000395     -0.000652
      1.50742      3.49059      6.18806         0.000230     -0.000368      0.000734
      7.43171      6.76594     14.91711        -0.000006      0.000072     -0.000136
      3.72231      2.25526      0.71629        -0.000012     -0.000064     -0.000955
     -0.00102      2.25519      1.21001         0.000006     -0.000072      0.000136
      3.70838      6.76586     15.41082         0.000012      0.000064      0.000955
      2.54980      4.51065     12.09287         0.003093     -0.000072     -0.000013
      2.55736      9.02104      4.03239         0.003093      0.000072     -0.000013
      1.49985      1.01997     14.24854         0.000230      0.000368      0.000734
      1.51160      5.53042      1.87469         0.000003      0.000395     -0.000652
      5.93083      8.00115      1.87857        -0.000230     -0.000368     -0.000734
      5.91909      3.49070     14.25243        -0.000003     -0.000395      0.000652
      3.71594      6.76583      7.35034         0.000012     -0.000064      0.000955
     -0.00858      2.25538      9.27049         0.000006      0.000072      0.000136
      3.71475      2.25530      8.77677        -0.000012      0.000064     -0.000955
      7.43927      6.76575      6.85663        -0.000006     -0.000072     -0.000136
      4.88089      4.51047      4.03424        -0.003093      0.000072      0.000013
      4.87333      0.00009     12.09472        -0.003093     -0.000072      0.000013
 -----------------------------------------------------------------------------------
    total drift:                                0.000000      0.000000      0.000000
```

The levels, in eV, are:

```
on the mesh  k = 0.0000 0.0000 0.0000  highest filled 4.4242  lowest empty 4.9104
at an edge   k = 0.0000 0.0000 0.0000  highest filled 4.4242  lowest empty 4.9104
```

The gap is 4.9104 − 4.4242 = 0.4862 eV.

At a target of 2.00 GPa the points were:

```
point 1
DAV:  11    -0.594432771522E+03    0.56042E-06   -0.76792E-07  2166   0.101E-02
   1 F= -.59443277E+03 E0= -.59443277E+03  d E =-.217513E-31
  in kB      21.42168    20.16775    19.48725     0.00000     0.00000     0.03314
  largest force 16.9 meV/Å
point 2
DAV:  10    -0.594495874597E+03    0.37382E-06   -0.84538E-06  3572   0.196E-02
   1 F= -.59449587E+03 E0= -.59449587E+03  d E =-.202390E-25
  in kB      19.90610    19.13979    19.30196     0.00000     0.00000     0.02563
  largest force 18.1 meV/Å
point 3
DAV:   7    -0.594495239187E+03   -0.75743E-08   -0.71891E-06  3414   0.177E-02
   1 F= -.59449524E+03 E0= -.59449524E+03  d E =-.258385E-24
  in kB      19.46231    19.18819    19.20411     0.00000     0.00000     0.02518
  largest force 9.3 meV/Å
point 4
DAV:   9    -0.594489789513E+03   -0.35319E-06   -0.10295E-06  1976   0.118E-02
   1 F= -.59448979E+03 E0= -.59448979E+03  d E =-.153389E-24
  in kB      19.66705    19.58585    19.62741     0.00000     0.00000     0.02330
  largest force 1.6 meV/Å
point 5
DAV:   6    -0.594495119625E+03    0.15510E-05   -0.78238E-06  3016   0.210E-02
   1 F= -.59449512E+03 E0= -.59449512E+03  d E =-.314087E-24
  in kB      19.51725    19.41596    19.38740     0.00000     0.00000     0.01820
  largest force 1.6 meV/Å
```

The last point's cell, positions and forces are:

```
  volume of cell :     1054.59
      direct lattice vectors                 reciprocal lattice vectors
     7.321343480  0.000000000  0.005772106     0.136586849 -0.000000000  0.000132851
     0.000000000  8.964903514  0.000000000    -0.000000000  0.111546097  0.000000000
    -0.015627940 -0.000000000 16.067422409    -0.000049068  0.000000000  0.062237689

 POSITION                                       TOTAL-FORCE (eV/Angst)
 -----------------------------------------------------------------------------------
      2.10019      2.93565      3.30171         0.000208     -0.000022      0.000187
      2.08970      7.41842     12.76884         0.000800      0.000148     -0.000247
      5.20553      6.02925     12.77148        -0.000208      0.000022     -0.000187
      5.21602      1.54648      3.30435        -0.000800     -0.000148      0.000247
      5.20820      2.93597     11.33806        -0.000800      0.000148      0.000247
      5.21334      7.41811      4.73777        -0.000208     -0.000022     -0.000187
      2.09751      6.02893      4.73513         0.000800     -0.000148     -0.000247
      2.09237      1.54680     11.33542         0.000208      0.000022      0.000187
      1.72060      3.99636     14.99800        -0.000184     -0.000303     -0.000139
      1.73415      8.47877      1.07179        -0.000244     -0.000240      0.000065
      1.72633      4.96859      9.10550        -0.000244      0.000240      0.000065
      1.72842      0.48609      6.96429        -0.000184      0.000303     -0.000139
      5.57938      3.99632      6.96769         0.000244     -0.000240     -0.000065
      5.57730      8.47881      9.10890         0.000184     -0.000303      0.000139
      5.58511      4.96854      1.07519         0.000184      0.000303      0.000139
      5.57157      0.48614     15.00141         0.000244      0.000240     -0.000065
      5.80582      1.01098      6.17641        -0.000283      0.000028     -0.000131
      5.80395      5.49381      9.90113        -0.001520      0.000471     -0.000452
      1.49990      7.95392      9.89679         0.000283     -0.000028      0.000131
      1.50176      3.47109      6.17207         0.001520     -0.000471      0.000452
      7.30675      6.72358     14.87276         0.000072     -0.000114     -0.000493
      3.65995      2.24067      0.72992        -0.000133     -0.000105      0.000522
     -0.00104      2.24132      1.20044        -0.000072      0.000114      0.000493
      3.64576      6.72423     15.34328         0.000133      0.000105     -0.000522
      2.49699      4.48281     12.05236         0.000597     -0.000369      0.000633
      2.50480      8.96454      4.01865         0.000597      0.000369      0.000633
      1.49395      1.01136     14.20578         0.001520      0.000471      0.000452
      1.50771      5.49343      1.86308         0.000283      0.000028      0.000131
      5.81177      7.95355      1.86742        -0.001520     -0.000471     -0.000452
      5.79800      3.47147     14.21012        -0.000283     -0.000028     -0.000131
      3.65358      6.72312      7.30957         0.000133     -0.000105     -0.000522
     -0.00885      2.24113      9.23415        -0.000072     -0.000114      0.000493
      3.65214      2.24178      8.76363        -0.000133      0.000105      0.000522
      7.31457      6.72378      6.83905         0.000072      0.000114     -0.000493
      4.80873      4.48209      4.02084        -0.000597      0.000369     -0.000633
      4.80091      0.00036     12.05455        -0.000597     -0.000369     -0.000633
 -----------------------------------------------------------------------------------
    total drift:                               -0.000000      0.000000     -0.000000
```

The levels, in eV, are:

```
on the mesh  k = 0.0000 0.0000 0.0000  highest filled 4.5815  lowest empty 5.1603
at an edge   k = 0.0000 0.0000 0.0000  highest filled 4.5816  lowest empty 5.1602
```

The gap is 5.1602 − 4.5816 = 0.5786 eV.

Together, the points are:

| pressure (GPa) | volume (Å³/atom) | energy (meV/atom) | a, b, c (Å) | space group | gap (eV) | Sr–Cl (Å) | Sr–Ge (Å) |
| --- | --- | --- | --- | --- | --- | --- | --- |
| 0.000 | 30.955 | 0.00 | 9.0836, 7.5751, 16.1953 | Pcca | 0.399 | 3.1106 | 3.2978 |
| 0.503 | 30.511 | 0.69 | 9.0518, 7.5129, 16.1513 | Pcca | 0.440 | 3.0965 | 3.2840 |
| 1.000 | 30.079 | 2.71 | 9.0211, 7.4458, 16.1210 | Pcca | 0.486 | 3.0837 | 3.2708 |
| 2.000 | 29.294 | 10.03 | 8.9649, 7.3213, 16.0674 | Pcca | 0.579 | 3.0606 | 3.2466 |

By 2.00 GPa the crystal's lengths have changed by -1.82% on average, and its mean bond lengths by -1.61% for Sr–Cl and -1.55% for Sr–Ge. The columns of bonds follow the same pairs of atoms at every pressure, those that at rest are within 1.2 times an atom's nearest distance and under 1 Å longer than the sum of the covalent radii, or else under 1.1 times that sum, counting only a cation's distances to anions.

The Birch–Murnaghan equation of third order is P = (3K/2)(x⁷ − x⁵)[1 + (3/4)(K′ − 4)(x² − 1)], with x = (V₀/V)^(1/3). With V₀ held at 30.955 Å³/atom, a fit to 4 points gives K = 33.7 ± 0.4 GPa and K′ = 2.71 ± 0.49, where the error bars are the standard errors of the fit. It returns the pressures 0.000 0.496 1.005 1.999 GPa, and misses none by more than 0.006. A single crystal under pressure has the same stress everywhere, so K should equal Reuss's bound from the elastic tensor, which is 33.0 GPa.

The parabola through the three points nearest to zero pressure gives the gap a slope of +77.4 ± 6.7 meV/GPa. Against the logarithm of the volume the slope, which is the gap's deformation potential, is -2.69 ± 0.12 eV. The error bar is the largest change as further points join the fit.

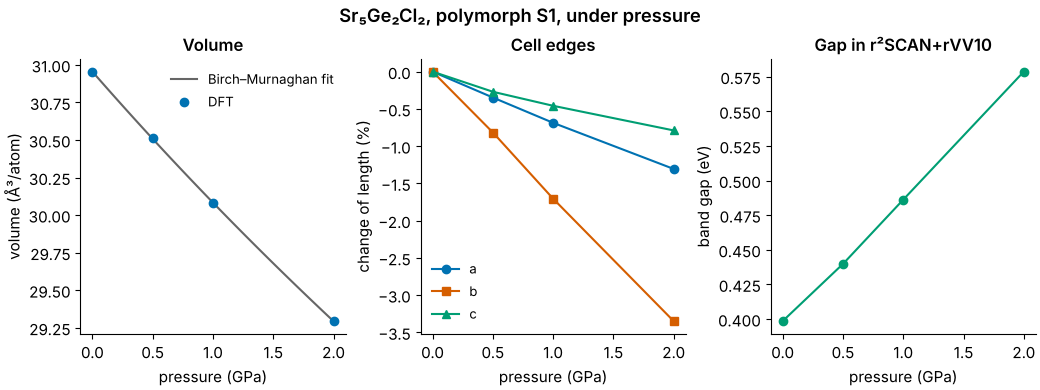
The volume of polymorph S1 against pressure (left), and the change in its cell's edges (middle) and its gap in DFT (right). That is the conventional Pcca cell of these runs, whose a, b and c at rest are 9.08, 7.58 and 16.20 Å. At 2.00 GPa the volume is 5.4% smaller than at rest.

### As a strained film

The (0 0 1) planes are the lattice's most widely spaced, with the normal (0.00, 0.00, 1.00), and are the one orientation tried for a film. That plane is stretched or squeezed equally in all directions, as a substrate would hold it, with a positive misfit for a stretch, while the atoms, the thickness and the tilt of the cell's third axis relax. The cell is bulk crystal, with no surface or interface.

At a misfit of -2.0% the points were:

```
point 1
DAV:  10    -0.594668430240E+03    0.39682E-06   -0.10419E-06  2280   0.832E-03
   1 F= -.59466843E+03 E0= -.59466843E+03  d E =-.126718E-23
  in kB       5.45189    18.04149    -2.12700     0.00000     0.00000     0.02399
  largest force 21.0 meV/Å
point 2
DAV:  12    -0.594672152339E+03    0.34359E-06   -0.10337E-06  2128   0.126E-02
   1 F= -.59467215E+03 E0= -.59467215E+03  d E =-.202706E-19
  in kB       7.22442    18.98800    -0.33857     0.00000     0.00000     0.01503
  largest force 4.2 meV/Å
point 3
DAV:   9    -0.594672209674E+03    0.16885E-05   -0.18412E-06  2174   0.133E-02
   1 F= -.59467221E+03 E0= -.59467221E+03  d E =-.475219E-19
  in kB       6.90222    18.84096    -0.57340     0.00000     0.00000     0.01748
  largest force 2.6 meV/Å
```

The last point's cell, positions and forces are:

```
  volume of cell :     1085.69
      direct lattice vectors                 reciprocal lattice vectors
     7.423568806  0.000000000  0.005835991     0.134705997 -0.000000000  0.000131262
     0.000000000  8.901894800  0.000000000    -0.000000000  0.112335634  0.000000000
    -0.016008983 -0.000000000 16.428957255    -0.000047851  0.000000000  0.060868089

 POSITION                                       TOTAL-FORCE (eV/Angst)
 -----------------------------------------------------------------------------------
      2.12200      2.91417      3.37379         0.000364      0.000255     -0.000047
      2.11090      7.36471     13.05853         0.001359      0.000353     -0.000093
      5.28556      5.98772     13.06101        -0.000364     -0.000255      0.000047
      5.29666      1.53718      3.37626        -0.001359     -0.000353      0.000093
      5.28865      2.91376     11.59074        -0.001359      0.000353      0.000093
      5.29356      7.36512      4.84653        -0.000364      0.000255      0.000047
      2.11891      5.98813      4.84405         0.001359     -0.000353     -0.000093
      2.11400      1.53678     11.58827         0.000364     -0.000255     -0.000047
      1.75031      3.97795     15.33487         0.000127      0.000053     -0.000199
      1.76506      8.42895      1.09677         0.000032     -0.000043      0.000150
      1.75705      4.92389      9.31125         0.000032      0.000043      0.000150
      1.75831      0.47299      7.12039         0.000127     -0.000053     -0.000199
      5.65051      3.97800      7.12355        -0.000032     -0.000043     -0.000150
      5.64925      8.42890      9.31440        -0.000127      0.000053      0.000199
      5.65725      4.92394      1.09992        -0.000127     -0.000053      0.000199
      5.64250      0.47295     15.33803        -0.000032      0.000043     -0.000150
      5.87300      1.01084      6.31281         0.000630      0.000388      0.000413
      5.86838      5.46165     10.12544         0.000437      0.000446     -0.000561
      1.53456      7.89105     10.12198        -0.000630     -0.000388     -0.000413
      1.53918      3.44025      6.30935        -0.000437     -0.000446      0.000561
      7.40841      6.67678     15.25080         0.000121     -0.000080     -0.001410
      3.71131      2.22589      0.75071        -0.000110     -0.000184     -0.001389
     -0.00085      2.22511      1.18400        -0.000121      0.000080      0.001410
      3.69625      6.67600     15.68409         0.000110      0.000184      0.001389
      2.51280      4.45086     12.32379         0.002643      0.000056      0.000018
      2.52081      0.00009      4.10931         0.002643     -0.000056      0.000018
      1.53117      1.01070     14.52383        -0.000437      0.000446      0.000561
      1.54257      5.46179      1.90751        -0.000630      0.000388     -0.000413
      5.87639      7.89120      1.91096         0.000437     -0.000446     -0.000561
      5.86499      3.44010     14.52729         0.000630     -0.000388      0.000413
      3.70426      6.67684      7.46961         0.000110     -0.000184      0.001389
     -0.00886      2.22583      9.39848        -0.000121     -0.000080      0.001410
      3.70330      2.22505      8.96519        -0.000110      0.000184     -0.001389
      7.41642      6.67606      7.03632         0.000121      0.000080     -0.001410
      4.89476      4.45104      4.11100        -0.002643     -0.000056     -0.000018
      4.88675      8.90181     12.32548        -0.002643      0.000056     -0.000018
 -----------------------------------------------------------------------------------
    total drift:                                0.000000      0.000000     -0.000000
```

The levels, in eV, are:

```
on the mesh  k = 0.0000 0.0000 0.0000  highest filled 4.3490  lowest empty 4.8952
at an edge   k = 0.0000 0.0000 0.0000  highest filled 4.3490  lowest empty 4.8952
```

The gap is 4.8952 − 4.3490 = 0.5462 eV.

At a misfit of +2.0% the points were:

```
point 1
DAV:  11    -0.594689755403E+03    0.15949E-05   -0.55908E-07  2168   0.772E-03
   1 F= -.59468976E+03 E0= -.59468976E+03  d E =-.376241E-09
  in kB      -5.11306   -15.10924     0.99647     0.00000     0.00000    -0.01594
  largest force 29.0 meV/Å
point 2
DAV:  13    -0.594695924397E+03    0.42781E-06   -0.45380E-07  2136   0.699E-03
   1 F= -.59469592E+03 E0= -.59469592E+03  d E =-.160436E-11
  in kB      -7.76432   -16.40438    -0.80227     0.00000     0.00000     0.01017
  largest force 19.5 meV/Å
point 3
DAV:  11    -0.594697616869E+03   -0.91888E-06   -0.94094E-07  2120   0.118E-02
   1 F= -.59469762E+03 E0= -.59469762E+03  d E =-.211793E-10
  in kB      -6.99117   -16.07165    -0.54955     0.00000     0.00000     0.00429
  largest force 2.5 meV/Å
```

The last point's cell, positions and forces are:

```
  volume of cell :     1142.79
      direct lattice vectors                 reciprocal lattice vectors
     7.726570974 -0.000000000  0.006660085     0.129423417 -0.000000000  0.000117476
     0.000000000  9.265237400  0.000000000     0.000000000  0.107930316  0.000000000
    -0.014489648  0.000000000 15.963315529    -0.000053997  0.000000000  0.062643579

 POSITION                                       TOTAL-FORCE (eV/Angst)
 -----------------------------------------------------------------------------------
      2.28252      3.06248      3.24086        -0.000336     -0.000854      0.000933
      2.27388      7.69514     12.72639        -0.000536     -0.000848     -0.000796
      5.42956      6.20276     12.72911         0.000336      0.000854     -0.000933
      5.43820      1.57010      3.24359         0.000536      0.000848      0.000796
      5.43096      3.06252     11.22525         0.000536     -0.000848      0.000796
      5.43680      7.69510      4.74746         0.000336     -0.000854     -0.000933
      2.28112      6.20271      4.74473        -0.000536      0.000848     -0.000796
      2.27528      1.57014     11.22252        -0.000336      0.000854      0.000933
      1.75546      4.10721     14.91284         0.001671      0.000023     -0.000816
      1.76794      8.73968      1.05359         0.002127      0.000216      0.000429
      1.76070      5.15817      9.03525         0.002127     -0.000216      0.000429
      1.76270      0.52541      6.93118         0.001671     -0.000023     -0.000816
      5.95139      4.10707      6.93473        -0.002127      0.000216     -0.000429
      5.94938      8.73983      9.03880        -0.001671      0.000023      0.000816
      5.95663      5.15803      1.05714        -0.001671     -0.000023      0.000816
      5.94414      0.52555     14.91639        -0.002127     -0.000216     -0.000429
      6.22785      1.04326      6.12071        -0.001222     -0.000775      0.001198
      6.22423      5.67595      9.85333        -0.000830     -0.000822     -0.001009
      1.48423      8.22198      9.84927         0.001222      0.000775     -0.001198
      1.48785      3.58928      6.11664         0.000830      0.000822      0.001009
      7.71317      6.94902     14.72351        -0.000076      0.000072      0.002499
      3.86280      2.31644      0.65738        -0.000090     -0.000074      0.001649
     -0.00109      2.31622      1.24646         0.000076     -0.000072     -0.002499
      3.84928      6.94880     15.31259         0.000090      0.000074     -0.001649
      2.68855      4.63263     11.97483         0.001522      0.000013      0.000062
      2.69580      9.26522      3.99317         0.001522     -0.000013      0.000062
      1.48061      1.04334     14.09830         0.000830     -0.000822      0.001009
      1.49147      5.67588      1.86761         0.001222     -0.000775     -0.001198
      6.23148      8.22190      1.87167        -0.000830      0.000822     -0.001009
      6.22061      3.58936     14.10237        -0.001222      0.000775      0.001198
      3.85653      6.94906      7.33093         0.000090     -0.000074     -0.001649
     -0.00833      2.31640      9.22812         0.000076      0.000072     -0.002499
      3.85555      2.31618      8.63904        -0.000090      0.000074      0.001649
      7.72042      6.94883      6.74186        -0.000076     -0.000072      0.002499
      5.02353      4.63261      3.99515        -0.001522     -0.000013     -0.000062
      5.01629      0.00001     11.97680        -0.001522      0.000013     -0.000062
 -----------------------------------------------------------------------------------
    total drift:                               -0.000000      0.000000     -0.000000
```

The levels, in eV, are:

```
on the mesh  k = 0.0000 0.0000 0.0000  highest filled 4.1589  lowest empty 4.4193
at an edge   k = 0.0000 0.0000 0.0000  highest filled 4.1589  lowest empty 4.4194
```

The gap is 4.4193 − 4.1589 = 0.2604 eV.

The stress that the unstrained cell keeps does work on any strain, which would favour one sign. So the strain energy is the energy less V₀ σ₀:ε, where ε is the whole strain of the relaxed cell. Together, the points are:

| misfit (%) | energy (meV/atom) | strain energy (meV/atom) | from the elastic tensor (meV/atom) | mean tension in the plane (GPa) | strain along the normal (%) | space group | gap (eV) |
| --- | --- | --- | --- | --- | --- | --- | --- |
| -2.0 | 5.11 | 5.06 | 4.83 | -1.340 | 1.44 | Pcca | 0.546 |
| 0.0 | 0.00 | 0.00 | 0.00 | 0.000 | 0.00 | Pcca | 0.399 |
| 2.0 | 4.41 | 4.46 | 4.83 | 1.103 | -1.43 | Pcca | 0.260 |

The elastic tensor gives this plane a biaxial modulus M of 62.5 GPa, an energy of M e² per volume, and a strain along the normal of -0.71 e. The strain energies depart from that as the response stops being linear.

A strain can split a band edge or change which band it is, so the gap's slope is given for each side, from the unstrained point and the nearest other. For each 1% by which the misfit rises it is -74 meV when squeezed and -69 meV when stretched.

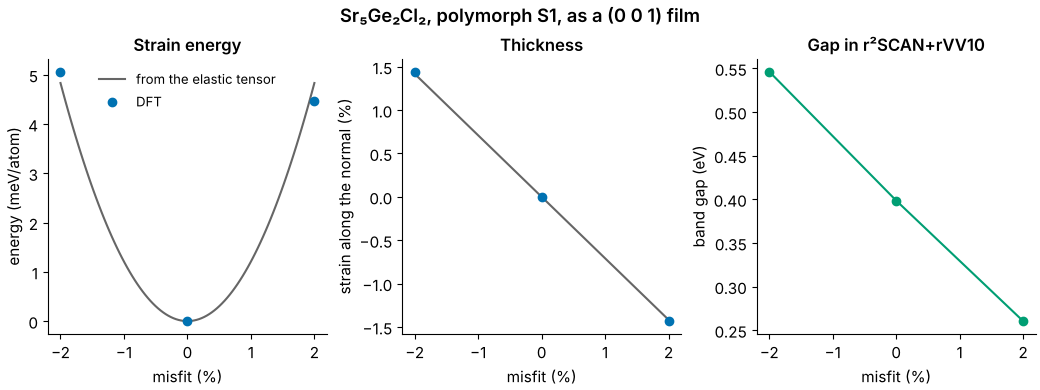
The strain energy of polymorph S1 when its (0 0 1) plane is stretched or squeezed equally in all directions (left), and its strain along the normal (middle) and its gap in DFT (right). The grey lines are what the elastic tensor predicts.

### How far to trust it

The error bars are those of the fits, and leave out the functional's error and the effect of temperature. These runs follow this polymorph alone, in its own cell and symmetry, so they would miss most transitions. These gaps are those of r²SCAN+rVV10, which are usually too small, so their changes mean more than their sizes.

Further known sources of error: the form of the fit or interpolation.
